# Absorption with the atoms in motion: KRb4Mg9Au4H27, polymorph F1

The nominal charges in KRb4Mg9Au4H27 are K +1, Rb +1, Mg +2, Au +1 and H -1.

## Absorption with the atoms in motion, of KRb4Mg9Au4H27 in polymorph F1

Structure: F1-1 (P1), 45 atoms, which stands for 59% of the polymorph's weight at 300 K; these results are for that ordering alone

Displacing a supercell's atoms lets light drive transitions that the static crystal forbids, by momentum or by symmetry, and it shifts and smears the allowed ones. So the independent-particle spectrum of the main supercell of 135 atoms, from the calculation of the gap against temperature, is compared at rest and as displaced for 300 K. Each is VASP's, in r²SCAN+rVV10 at the held density, on a 2×2×2 mesh of 4 distinct wave vectors, with Gaussians of 0.1 eV. It is used up to 6.56 eV, within which the empty bands cover every transition. The density comes from one wave vector and the mesh need not have the crystal's symmetry, so directions that should be alike can differ a little.

### At rest

The least gap on the mesh is 2.5630 eV. VASP printed these diagonal components:

```
  frequency dependent IMAGINARY DIELECTRIC FUNCTION (independent particle, no local field effects) density-density
     E(ev)      X         Y         Z
    1.500000    0.000000    0.000000    0.000000
    1.600000    0.000000    0.000000    0.000000
    1.700000    0.000000    0.000000    0.000000
    1.800000    0.000000    0.000000    0.000000
    1.900000    0.000000    0.000000    0.000000
    2.000000    0.000000    0.000000    0.000000
    2.100000    0.000000    0.000000    0.000000
    2.200000    0.000000    0.000000    0.000000
    2.300000    0.000000    0.000003    0.000001
    2.400000    0.000118    0.000780    0.000285
    2.500000    0.005512    0.029370    0.009318
    2.600000    0.054575    0.193015    0.056154
    2.700000    0.135507    0.475568    0.118226
    2.800000    0.156680    0.658290    0.143943
    2.900000    0.225084    0.569319    0.137728
    3.000000    0.453700    0.547294    0.162813
    3.100000    0.541377    0.517077    0.182624
    3.200000    0.223358    0.262296    0.089185
    3.300000    0.218396    0.076978    0.054322
    3.400000    0.646897    0.128501    0.086231
    3.500000    1.445780    0.312353    0.187511
    3.600000    1.558364    0.567505    0.326763
    3.700000    0.844002    0.936841    0.489911
    3.800000    2.075725    1.429358    0.902968
    3.900000    3.088046    1.543178    0.985271
    4.000000    2.048773    1.157744    0.813336
    4.100000    2.240875    1.546184    1.043908
    4.200000    4.118336    2.401353    1.226645
    4.300000    5.480170    3.057456    1.592653
    4.400000    5.582268    3.408376    1.973511
    4.500000    4.834241    3.746238    2.329604
    4.600000    4.287340    3.990255    2.768726
    4.700000    4.575257    4.398304    2.959126
    4.800000    4.092774    3.949375    2.443873
    4.900000    2.921716    3.648161    2.335011
    5.000000    3.188259    3.708300    2.525180
    5.100000    3.239123    3.796523    2.591515
    5.200000    2.732731    3.189067    2.963795
    5.300000    2.655318    2.898508    2.841627
    5.400000    3.229684    3.368561    3.061376
    5.500000    3.534068    3.699556    3.438534
    5.600000    3.682047    4.307375    4.431852
    5.700000    3.621406    4.253425    4.440700
    5.800000    3.389194    4.454989    4.705362
    5.900000    3.565991    5.089466    5.904900
    6.000000    3.881886    5.463495    5.971044
    6.100000    4.012191    5.457500    6.485810
    6.200000    4.218879    5.280199    6.607001
    6.300000    4.475702    5.007754    6.514849
    6.400000    4.750788    4.736089    6.286874
    6.500000    4.650875    4.564272    6.075484
```

### At 300 K, pattern 1, forward

The least gap on the mesh is 2.3526 eV. VASP printed these diagonal components:

```
  frequency dependent IMAGINARY DIELECTRIC FUNCTION (independent particle, no local field effects) density-density
     E(ev)      X         Y         Z
    1.500000    0.000000    0.000000    0.000000
    1.600000    0.000000    0.000000    0.000000
    1.700000    0.000000    0.000000    0.000000
    1.800000    0.000000    0.000000    0.000000
    1.900000    0.000000    0.000000    0.000000
    2.000000    0.000000    0.000000    0.000000
    2.100000    0.000044    0.000076    0.000017
    2.200000    0.003395    0.005080    0.001272
    2.300000    0.038134    0.055467    0.015057
    2.400000    0.080538    0.140918    0.042788
    2.500000    0.163177    0.195397    0.065476
    2.600000    0.418027    0.346931    0.080423
    2.700000    0.584036    0.487209    0.114437
    2.800000    0.662225    0.452248    0.128977
    2.900000    0.882230    0.383911    0.144678
    3.000000    0.924263    0.366559    0.159764
    3.100000    0.932019    0.483377    0.189266
    3.200000    1.156873    0.540695    0.227135
    3.300000    1.295114    0.671260    0.391903
    3.400000    1.399950    0.758020    0.489042
    3.500000    1.397024    0.723696    0.505250
    3.600000    1.415006    1.096031    0.705406
    3.700000    1.794202    1.466485    0.924092
    3.800000    2.118638    1.635350    1.001790
    3.900000    2.291237    1.884767    1.216606
    4.000000    3.013275    2.106454    1.459536
    4.100000    3.486017    2.367869    1.737008
    4.200000    3.772962    2.636020    2.017808
    4.300000    4.520860    2.922177    2.147911
    4.400000    4.720426    3.355555    2.368549
    4.500000    4.392225    3.706426    2.767503
    4.600000    3.936045    3.861910    3.004006
    4.700000    3.555247    4.140637    3.254166
    4.800000    3.284857    4.259794    3.474606
    4.900000    3.230717    4.020256    3.740099
    5.000000    3.538933    4.333495    3.883887
    5.100000    3.623387    4.540789    4.139269
    5.200000    3.629010    4.544338    4.525696
    5.300000    3.825001    4.482242    4.654421
    5.400000    3.962143    4.706110    4.699881
    5.500000    4.078608    4.942418    4.974366
    5.600000    4.032750    5.071265    5.158462
    5.700000    3.883803    5.058379    5.063897
    5.800000    4.036385    4.858806    5.027934
    5.900000    4.333821    4.829175    5.058891
    6.000000    4.552997    4.781499    5.264545
    6.100000    4.548592    4.638234    5.238160
    6.200000    4.365851    4.402475    5.101111
    6.300000    4.346434    4.205396    5.001350
    6.400000    4.352559    4.057849    4.759208
    6.500000    4.527672    4.095859    4.666842
```

### At 300 K, pattern 1, reversed

The least gap on the mesh is 2.3743 eV. VASP printed these diagonal components:

```
  frequency dependent IMAGINARY DIELECTRIC FUNCTION (independent particle, no local field effects) density-density
     E(ev)      X         Y         Z
    1.500000    0.000000    0.000000    0.000000
    1.600000    0.000000    0.000000    0.000000
    1.700000    0.000000    0.000000    0.000000
    1.800000    0.000000    0.000000    0.000000
    1.900000    0.000000    0.000000    0.000000
    2.000000    0.000000    0.000000    0.000000
    2.100000    0.000011    0.000007    0.000002
    2.200000    0.002183    0.000934    0.000279
    2.300000    0.062353    0.023014    0.006532
    2.400000    0.281077    0.134396    0.035372
    2.500000    0.301428    0.406206    0.082805
    2.600000    0.330656    0.830852    0.133717
    2.700000    0.403319    0.685002    0.140209
    2.800000    0.371055    0.506000    0.159851
    2.900000    0.326051    0.529627    0.162726
    3.000000    0.445156    0.456657    0.189908
    3.100000    0.914319    0.396520    0.263115
    3.200000    1.565549    0.460369    0.359069
    3.300000    1.892772    0.672881    0.453166
    3.400000    1.973174    1.027830    0.561223
    3.500000    2.428456    1.160863    0.569320
    3.600000    3.184709    1.210936    0.640052
    3.700000    3.532495    1.430744    0.749196
    3.800000    3.657632    1.816889    1.016904
    3.900000    3.958482    1.940653    1.280291
    4.000000    3.769371    2.423524    1.537052
    4.100000    3.364206    2.758765    1.723562
    4.200000    3.204263    2.937061    1.897501
    4.300000    3.333333    3.452355    2.250737
    4.400000    3.699344    3.886438    2.607092
    4.500000    3.907898    4.240447    2.765193
    4.600000    3.660166    4.300960    2.823924
    4.700000    3.353226    4.152916    2.903927
    4.800000    3.309482    4.158548    2.982814
    4.900000    3.269514    4.033739    3.100307
    5.000000    3.155553    3.663578    3.407806
    5.100000    3.235079    3.559687    3.503103
    5.200000    3.389920    3.758336    3.640475
    5.300000    3.545385    3.729046    3.993772
    5.400000    3.923731    4.071501    4.575370
    5.500000    4.064065    4.321828    4.857628
    5.600000    4.073600    4.572591    5.022429
    5.700000    4.158414    4.616267    5.118417
    5.800000    4.353215    4.770303    5.384445
    5.900000    4.202729    4.960334    5.745370
    6.000000    4.162845    4.806024    5.807716
    6.100000    4.284298    4.534831    5.927091
    6.200000    4.499235    4.574053    5.644112
    6.300000    4.647058    4.537666    5.589160
    6.400000    4.700282    4.529915    5.433088
    6.500000    4.661312    4.383400    5.209300
```

### At 300 K, pattern 2, forward

The least gap on the mesh is 2.0415 eV. VASP printed these diagonal components:

```
  frequency dependent IMAGINARY DIELECTRIC FUNCTION (independent particle, no local field effects) density-density
     E(ev)      X         Y         Z
    1.500000    0.000000    0.000000    0.000000
    1.600000    0.000000    0.000000    0.000000
    1.700000    0.000000    0.000000    0.000000
    1.800000    0.000008    0.000003    0.000024
    1.900000    0.000449    0.000221    0.001257
    2.000000    0.004946    0.005814    0.010905
    2.100000    0.026214    0.053091    0.034035
    2.200000    0.067248    0.202451    0.070451
    2.300000    0.072184    0.361336    0.088250
    2.400000    0.176461    0.344250    0.088447
    2.500000    0.478391    0.450864    0.102594
    2.600000    0.493633    0.495236    0.125481
    2.700000    0.441914    0.586107    0.129081
    2.800000    0.491694    0.564012    0.211694
    2.900000    0.720118    0.544738    0.309534
    3.000000    1.007483    0.568509    0.297626
    3.100000    1.146310    0.586504    0.237228
    3.200000    1.548313    0.728234    0.405014
    3.300000    1.564559    0.794797    0.400017
    3.400000    1.510080    0.913347    0.508637
    3.500000    1.519415    1.096714    0.664931
    3.600000    1.471774    1.279666    0.780569
    3.700000    1.650972    1.510734    1.112400
    3.800000    1.899401    1.577073    1.229051
    3.900000    1.815172    1.846547    1.334367
    4.000000    2.035707    2.335628    1.464202
    4.100000    2.757593    2.809698    1.627593
    4.200000    3.762563    3.156124    1.964050
    4.300000    3.970485    3.371519    2.269020
    4.400000    4.336083    3.474476    2.331771
    4.500000    4.667558    3.760695    2.510309
    4.600000    4.344232    3.786222    2.759178
    4.700000    3.979579    3.622661    3.165237
    4.800000    3.752267    3.771808    3.306475
    4.900000    3.439383    3.840246    3.258561
    5.000000    3.444481    3.966882    3.401331
    5.100000    3.440929    4.092259    3.688433
    5.200000    3.474131    3.869041    3.890211
    5.300000    3.625774    3.919123    4.094897
    5.400000    3.765883    4.302884    4.508287
    5.500000    3.847247    4.487846    4.835489
    5.600000    4.155114    4.535530    5.159075
    5.700000    4.223263    4.707403    5.296051
    5.800000    4.100206    4.837367    5.477152
    5.900000    4.283019    4.941086    5.943685
    6.000000    4.544030    4.815241    5.995571
    6.100000    4.670847    4.660098    5.947527
    6.200000    4.643494    4.614956    5.807030
    6.300000    4.583757    4.591345    5.688929
    6.400000    4.560178    4.258961    5.535657
    6.500000    4.645183    3.962219    5.338083
```

### At 300 K, pattern 2, reversed

The least gap on the mesh is 2.2322 eV. VASP printed these diagonal components:

```
  frequency dependent IMAGINARY DIELECTRIC FUNCTION (independent particle, no local field effects) density-density
     E(ev)      X         Y         Z
    1.500000    0.000000    0.000000    0.000000
    1.600000    0.000000    0.000000    0.000000
    1.700000    0.000000    0.000000    0.000000
    1.800000    0.000000    0.000000    0.000000
    1.900000    0.000000    0.000001    0.000000
    2.000000    0.000053    0.000169    0.000029
    2.100000    0.002525    0.007923    0.001577
    2.200000    0.020260    0.059264    0.013356
    2.300000    0.049570    0.098634    0.021114
    2.400000    0.109564    0.080774    0.022359
    2.500000    0.278429    0.118577    0.042636
    2.600000    0.905418    0.287871    0.079655
    2.700000    1.821691    0.610474    0.136802
    2.800000    1.768455    0.529317    0.136911
    2.900000    1.516280    0.271171    0.155030
    3.000000    0.859455    0.265301    0.164541
    3.100000    0.936633    0.321002    0.199761
    3.200000    1.119664    0.486182    0.275905
    3.300000    1.184535    0.713001    0.419905
    3.400000    1.197886    0.719427    0.461795
    3.500000    1.438023    0.725256    0.506257
    3.600000    2.158743    1.045575    0.681071
    3.700000    2.557812    1.309750    0.851966
    3.800000    2.671838    1.481491    0.925102
    3.900000    2.631255    1.669844    1.043888
    4.000000    2.833631    2.026862    1.157067
    4.100000    3.533475    2.489784    1.338802
    4.200000    3.381070    2.803614    1.670487
    4.300000    3.333669    3.125501    1.914809
    4.400000    4.001766    3.800371    2.219637
    4.500000    4.411566    3.974337    2.505708
    4.600000    3.900924    3.920318    2.548556
    4.700000    3.473966    3.905402    2.664343
    4.800000    3.621563    3.908669    2.940397
    4.900000    3.807615    3.817364    3.234187
    5.000000    4.037838    3.792793    3.588817
    5.100000    4.093024    4.180596    3.984307
    5.200000    3.894103    4.491936    4.398630
    5.300000    3.659581    4.623564    4.629917
    5.400000    3.595293    4.953516    4.924776
    5.500000    3.787911    5.165354    5.285624
    5.600000    3.974101    5.029010    5.391441
    5.700000    3.956920    4.996618    5.676324
    5.800000    4.019144    5.143097    5.850338
    5.900000    4.107029    5.327582    5.963942
    6.000000    4.320964    5.087982    5.714715
    6.100000    4.505737    4.920523    5.609697
    6.200000    4.517320    4.765548    5.608336
    6.300000    4.479367    4.522732    5.465302
    6.400000    4.524563    4.274331    5.256303
    6.500000    4.587917    4.240630    5.093746
```

### The onset and the weight

VASP's data file has the same curves more finely. Averaged over the three directions, over steps of 0.02 eV, and over each pair of arrangements, they are:

```
E (eV), at rest, pattern 1, pattern 2
1.86 0.0000 0.0000 0.0001
1.88 0.0000 0.0000 0.0002
1.90 0.0000 0.0000 0.0003
1.92 0.0000 0.0000 0.0006
1.94 0.0000 0.0000 0.0010
1.96 0.0000 0.0000 0.0016
1.98 0.0000 0.0000 0.0025
2.00 0.0000 0.0000 0.0037
2.02 0.0000 0.0000 0.0054
2.04 0.0000 0.0000 0.0077
2.06 0.0000 0.0000 0.0109
2.08 0.0000 0.0000 0.0153
2.10 0.0000 0.0000 0.0210
2.12 0.0000 0.0001 0.0284
2.14 0.0000 0.0002 0.0375
2.16 0.0000 0.0005 0.0481
2.18 0.0000 0.0011 0.0599
2.20 0.0000 0.0023 0.0722
2.22 0.0000 0.0044 0.0841
2.24 0.0000 0.0080 0.0948
2.26 0.0000 0.0138 0.1038
2.28 0.0000 0.0222 0.1105
2.30 0.0000 0.0336 0.1151
2.32 0.0000 0.0481 0.1180
2.34 0.0000 0.0649 0.1202
2.36 0.0001 0.0833 0.1232
2.38 0.0002 0.1017 0.1284
2.40 0.0004 0.1191 0.1373
2.42 0.0010 0.1348 0.1510
2.44 0.0022 0.1494 0.1696
2.46 0.0044 0.1642 0.1925
2.48 0.0084 0.1813 0.2183
2.50 0.0149 0.2028 0.2452
2.52 0.0247 0.2294 0.2721
2.54 0.0383 0.2608 0.2991
2.56 0.0558 0.2946 0.3275
2.58 0.0770 0.3275 0.3599
2.60 0.1014 0.3563 0.3983
2.62 0.1281 0.3788 0.4434
2.64 0.1564 0.3938 0.4931
2.66 0.1857 0.4019 0.5428
2.68 0.2150 0.4042 0.5869
2.70 0.2429 0.4022 0.6201
2.72 0.2680 0.3975 0.6394
2.74 0.2888 0.3915 0.6450
2.76 0.3042 0.3857 0.6400
2.78 0.3143 0.3816 0.6291
2.80 0.3194 0.3803 0.6172
2.82 0.3207 0.3819 0.6076
2.84 0.3191 0.3863 0.6014
2.86 0.3159 0.3924 0.5973
2.88 0.3125 0.3990 0.5929
2.90 0.3110 0.4048 0.5859
2.92 0.3138 0.4091 0.5754
2.94 0.3229 0.4120 0.5621
2.96 0.3392 0.4143 0.5480
2.98 0.3619 0.4176 0.5358
3.00 0.3879 0.4240 0.5275
3.02 0.4129 0.4351 0.5244
3.04 0.4319 0.4517 0.5269
3.06 0.4401 0.4736 0.5354
3.08 0.4341 0.5000 0.5501
3.10 0.4128 0.5300 0.5717
3.12 0.3779 0.5629 0.6006
3.14 0.3331 0.5988 0.6363
3.16 0.2838 0.6372 0.6771
3.18 0.2353 0.6775 0.7198
3.20 0.1921 0.7182 0.7601
3.22 0.1571 0.7579 0.7944
3.24 0.1317 0.7953 0.8199
3.26 0.1164 0.8305 0.8358
3.28 0.1116 0.8638 0.8436
3.30 0.1172 0.8962 0.8460
3.32 0.1333 0.9277 0.8467
3.34 0.1593 0.9581 0.8491
3.36 0.1943 0.9865 0.8559
3.38 0.2373 1.0122 0.8682
3.40 0.2877 1.0347 0.8854
3.42 0.3455 1.0543 0.9056
3.44 0.4115 1.0719 0.9268
3.46 0.4858 1.0889 0.9476
3.48 0.5664 1.1077 0.9686
3.50 0.6481 1.1313 0.9922
3.52 0.7232 1.1624 1.0220
3.54 0.7825 1.2032 1.0612
3.56 0.8189 1.2540 1.1112
3.58 0.8294 1.3127 1.1709
3.60 0.8165 1.3753 1.2363
3.62 0.7879 1.4378 1.3023
3.64 0.7550 1.4969 1.3638
3.66 0.7309 1.5512 1.4173
3.68 0.7287 1.6016 1.4619
3.70 0.7595 1.6495 1.4986
3.72 0.8310 1.6963 1.5299
3.74 0.9455 1.7426 1.5580
3.76 1.0986 1.7881 1.5842
3.78 1.2789 1.8320 1.6086
3.80 1.4686 1.8745 1.6305
3.82 1.6457 1.9160 1.6494
3.84 1.7880 1.9577 1.6660
3.86 1.8774 2.0009 1.6823
3.88 1.9042 2.0466 1.7008
3.90 1.8689 2.0956 1.7240
3.92 1.7828 2.1484 1.7543
3.94 1.6650 2.2051 1.7937
3.96 1.5382 2.2649 1.8434
3.98 1.4248 2.3257 1.9042
4.00 1.3427 2.3845 1.9761
4.02 1.3038 2.4378 2.0579
4.04 1.3136 2.4830 2.1471
4.06 1.3715 2.5195 2.2403
4.08 1.4733 2.5484 2.3342
4.10 1.6122 2.5729 2.4259
4.12 1.7803 2.5964 2.5132
4.14 1.9696 2.6227 2.5946
4.16 2.1716 2.6547 2.6684
4.18 2.3781 2.6949 2.7335
4.20 2.5815 2.7449 2.7891
4.22 2.7755 2.8049 2.8357
4.24 2.9550 2.8738 2.8758
4.26 3.1165 2.9490 2.9131
4.28 3.2572 3.0270 2.9524
4.30 3.3753 3.1044 2.9981
4.32 3.4700 3.1789 3.0533
4.34 3.5423 3.2496 3.1190
4.36 3.5949 3.3166 3.1944
4.38 3.6311 3.3799 3.2764
4.40 3.6540 3.4393 3.3605
4.42 3.6653 3.4936 3.4412
4.44 3.6664 3.5414 3.5131
4.46 3.6594 3.5808 3.5716
4.48 3.6481 3.6104 3.6134
4.50 3.6370 3.6293 3.6372
4.52 3.6303 3.6375 3.6434
4.54 3.6304 3.6360 3.6336
4.56 3.6380 3.6270 3.6108
4.58 3.6546 3.6132 3.5791
4.60 3.6831 3.5979 3.5433
4.62 3.7272 3.5837 3.5088
4.64 3.7880 3.5724 3.4809
4.66 3.8599 3.5647 3.4640
4.68 3.9288 3.5607 3.4603
4.70 3.9748 3.5602 3.4691
4.72 3.9782 3.5625 3.4871
4.74 3.9262 3.5669 3.5089
4.76 3.8186 3.5720 3.5289
4.78 3.6678 3.5762 3.5429
4.80 3.4956 3.5781 3.5498
4.82 3.3260 3.5768 3.5509
4.84 3.1798 3.5726 3.5496
4.86 3.0698 3.5674 3.5500
4.88 3.0006 3.5642 3.5551
4.90 2.9704 3.5662 3.5666
4.92 2.9729 3.5755 3.5846
4.94 3.0001 3.5923 3.6082
4.96 3.0430 3.6147 3.6366
4.98 3.0924 3.6395 3.6691
5.00 3.1400 3.6637 3.7056
5.02 3.1793 3.6852 3.7456
5.04 3.2062 3.7041 3.7883
5.06 3.2194 3.7223 3.8320
5.08 3.2197 3.7425 3.8745
5.10 3.2083 3.7672 3.9128
5.12 3.1858 3.7967 3.9449
5.14 3.1507 3.8294 3.9693
5.16 3.1012 3.8619 3.9859
5.18 3.0370 3.8908 3.9963
5.20 2.9617 3.9143 4.0030
5.22 2.8842 3.9331 4.0094
5.24 2.8177 3.9505 4.0191
5.26 2.7760 3.9714 4.0351
5.28 2.7693 4.0001 4.0594
5.30 2.8006 4.0389 4.0927
5.32 2.8645 4.0878 4.1342
5.34 2.9500 4.1442 4.1821
5.36 3.0440 4.2044 4.2342
5.38 3.1359 4.2649 4.2880
5.40 3.2192 4.3228 4.3417
5.42 3.2922 4.3764 4.3936
5.44 3.3569 4.4248 4.4429
5.46 3.4182 4.4678 4.4887
5.48 3.4829 4.5058 4.5304
5.50 3.5585 4.5396 4.5680
5.52 3.6517 4.5700 4.6015
5.54 3.7649 4.5975 4.6313
5.56 3.8932 4.6216 4.6583
5.58 4.0239 4.6411 4.6834
5.60 4.1382 4.6547 4.7073
5.62 4.2167 4.6615 4.7307
5.64 4.2472 4.6619 4.7533
5.66 4.2289 4.6580 4.7745
5.68 4.1744 4.6529 4.7933
5.70 4.1059 4.6502 4.8093
5.72 4.0478 4.6531 4.8229
5.74 4.0203 4.6636 4.8362
5.76 4.0343 4.6824 4.8523
5.78 4.0911 4.7083 4.8746
5.80 4.1849 4.7386 4.9051
5.82 4.3062 4.7698 4.9434
5.84 4.4445 4.7985 4.9865
5.86 4.5889 4.8225 5.0294
5.88 4.7283 4.8410 5.0666
5.90 4.8519 4.8549 5.0936
5.92 4.9506 4.8658 5.1081
5.94 5.0202 4.8753 5.1108
5.96 5.0628 4.8840 5.1043
5.98 5.0873 4.8911 5.0927
6.00 5.1059 4.8957 5.0799
6.02 5.1300 4.8966 5.0688
6.04 5.1663 4.8933 5.0611
6.06 5.2144 4.8860 5.0568
6.08 5.2679 4.8753 5.0545
6.10 5.3177 4.8617 5.0522
6.12 5.3556 4.8453 5.0479
6.14 5.3772 4.8265 5.0399
6.16 5.3835 4.8058 5.0275
6.18 5.3788 4.7846 5.0114
6.20 5.3687 4.7647 4.9927
6.22 5.3576 4.7482 4.9729
6.24 5.3482 4.7364 4.9529
6.26 5.3411 4.7292 4.9327
6.28 5.3362 4.7250 4.9116
6.30 5.3328 4.7210 4.8884
6.32 5.3294 4.7141 4.8621
6.34 5.3231 4.7021 4.8324
6.36 5.3105 4.6844 4.8001
6.38 5.2887 4.6624 4.7669
6.40 5.2575 4.6390 4.7353
6.42 5.2197 4.6176 4.7074
6.44 5.1803 4.6014 4.6848
6.46 5.1446 4.5920 4.6676
6.48 5.1165 4.5891 4.6548
6.50 5.0974 4.5908 4.6447
6.52 5.0867 4.5941 4.6353
6.54 5.0826 4.5959 4.6250
```

Each is summed from zero, a row standing for 0.01 eV on either side, and the table gives the photon energy by which the area reaches each value. Areas are used since the mesh leaves spikes in the curve itself.

| Area under ε₂ from zero (eV) | Reached at rest by (eV) | At 300 K, pattern 1 (eV) | At 300 K, pattern 2 (eV) | Shift (meV) |
| --- | --- | --- | --- | --- |
| 0.01 | 2.636 | 2.409 | 2.251 | −306 ± 79 |
| 0.03 | 2.728 | 2.524 | 2.416 | −258 ± 54 |
| 0.1 | 2.952 | 2.721 | 2.649 | −267 ± 36 |
| 0.3 | 3.544 | 3.171 | 2.984 | −467 ± 93 |
| 1 | 4.098 | 3.768 | 3.741 | −343 ± 13 |
| 3 | 4.705 | 4.509 | 4.532 | −184 ± 11 |

The area in each window, in eV, shows how the motion changes the absorption there.

| Window (eV) | At rest | At 300 K |
| --- | --- | --- |
| 1.5 to 2.0 | 0.0000 | 0.0001 ± 0.0001 |
| 2.0 to 2.5 | 0.0005 | 0.0353 ± 0.0106 |
| 2.5 to 3.0 | 0.1168 | 0.2242 ± 0.0379 |
| 3.0 to 3.5 | 0.1505 | 0.3880 ± 0.0069 |
| 3.5 to 4.0 | 0.5969 | 0.8146 ± 0.0594 |
| 4.0 to 4.5 | 1.3691 | 1.4646 ± 0.0240 |
| 4.5 to 5.0 | 1.7489 | 1.7868 ± 0.0077 |
| 5.0 to 5.5 | 1.5526 | 2.0315 ± 0.0173 |
| 5.5 to 6.0 | 2.1639 | 2.3993 ± 0.0366 |
| 6.0 to 6.5 | 2.6390 | 2.4129 ± 0.0400 |

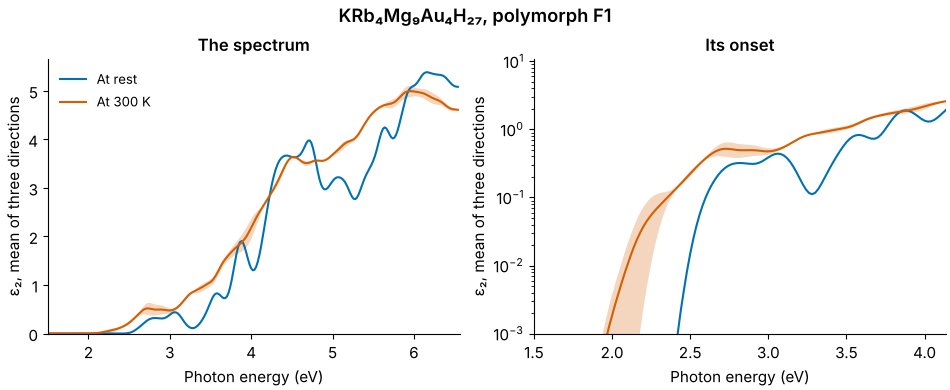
The imaginary part of the permittivity in a supercell of 135 atoms, at rest and displaced as at 300 K, on a linear and a logarithmic scale. The shading spans the two pairs of arrangements. Both curves have the same Gaussian smearing of 0.1 eV.

### Limits

The mesh's least gap at rest is 2.56 eV, against 2.54 eV at the wave vectors where the gap's shift is followed. A mesh this coarse can leave false peaks in either curve, and no finer one was tried.

The smallest areas can follow the smearing's tail and each arrangement's outermost levels, whose least gaps on the mesh are 2.35, 2.37, 2.04 and 2.23 eV. Those depend on the supercell's size, so these shifts aren't the gap's.

Electrons and holes don't interact, the gap is that of r²SCAN+rVV10, and spin–orbit coupling, thermal expansion and polar waves longer than the supercell are left out.

The bars are half the difference between two pairs of arrangements, and at least one in the last digit. They cover sampling alone, and two pairs can agree by chance.

The displacements are those of PET-MAD's harmonic phonons, and DFT's restoring work on them is 1.22 times the harmonic one.

### Wall time and hardware

VASP, r²SCAN+rVV10, self-consistent density and optical spectrum of a supercell of 135 atoms: 41 min of wall time in one run, on 60 virtual x86-64 CPUs of shared hosts, with one rank on each or on every other one
VASP, r²SCAN+rVV10, self-consistent density and optical spectrum of a supercell of 135 atoms: a median of 73.5 min of wall time each (41 to 107 over 4 runs, to the nearest minute), on 16 virtual x86-64 CPUs of shared hosts
